# Inelastic neutron scattering: Ge2Bi3Sb3F32, polymorph F2

The nominal charges in Ge2Bi3Sb3F32 are Ge +4, Bi +3, Sb +5 and F -1.

The phonons here are calculated in the learned interatomic potential that was used for the structure search.

A neutron that creates a phonon loses that phonon's energy, so the scattering at each momentum transfer Q maps the spectrum. For one mode of angular frequency ω and eigenvector e, the strength is |Σ b·exp(−Q·U·Q/2)·(Q·e)/√m|²·(n + 1)·ħ/(2ω). Σ runs over the primitive cell's N atoms, b is the natural element's coherent scattering length in pymatgen's table, U the atom's mean square displacement, m its mass and n the mode's occupation. The dynamical matrix is taken at Q with the atoms' positions in its phases, so e already holds the phase factor through which the atoms interfere. S(Q, E) is the sum of the strengths in an energy bin, averaged over the directions of Q, and divided by N and by the bin's width. Modes under 0.1 THz are left out.

Polymorph F2's values are those of ordering F2-1 (P1, 40 atoms) alone. It stands for 100% of the weight at 300 K, which is its own and that of any other orderings that weren't calculated and are assigned to it. It is periodic, so disorder among the sites isn't included.

## Polymorph F2

The phonons are the learned potential's, from a supercell of 2720 atoms. In each of 40 shells of Q, 0.25 1/Å thick, 100 vectors were drawn at random. The table gives S(Q, E) in thousandths of fm² per meV and atom, averaged over ranges of Q in 1/Å. Empty rows are skipped. Below the optical modes the scattering comes from few of the vectors, and is the least sure. Warming fills the low modes, but its thermal factor also weakens every one-phonon line, so the warm spectrum can lie under the cold one at high energies.

| Energy (meV) | 20 K, Q 0 to 2 | 20 K, Q 2 to 4 | 20 K, Q 4 to 6 | 20 K, Q 6 to 8 | 20 K, Q 8 to 10 | 300 K, Q 2 to 10 |
| --- | --- | --- | --- | --- | --- | --- |
| 0.0 to 2.5 | 2.3 | 28.0 | 61.0 | 95.0 | 117.4 | 356.6 |
| 2.5 to 5.0 | 6.0 | 79.8 | 201.1 | 323.1 | 424.0 | 608.5 |
| 5.0 to 7.5 | 5.2 | 63.9 | 158.7 | 258.3 | 354.2 | 341.5 |
| 7.5 to 10.1 | 5.3 | 64.9 | 158.6 | 260.8 | 350.7 | 245.0 |
| 10.1 to 12.6 | 3.7 | 42.5 | 105.1 | 177.9 | 236.1 | 145.7 |
| 12.6 to 15.1 | 3.1 | 36.4 | 87.8 | 151.4 | 196.6 | 111.8 |
| 15.1 to 17.6 | 2.1 | 21.8 | 55.6 | 89.8 | 125.7 | 65.8 |
| 17.6 to 20.1 | 1.3 | 17.6 | 42.7 | 73.4 | 101.2 | 47.5 |
| 20.1 to 22.6 | 1.7 | 20.7 | 49.0 | 83.8 | 114.5 | 45.5 |
| 22.6 to 25.2 | 2.2 | 21.5 | 54.8 | 89.8 | 123.1 | 42.4 |
| 25.2 to 27.7 | 1.9 | 15.8 | 41.1 | 71.1 | 94.7 | 30.6 |
| 27.7 to 30.2 | 1.1 | 9.9 | 23.3 | 38.3 | 54.9 | 19.4 |
| 30.2 to 32.7 | 1.0 | 6.9 | 18.0 | 30.1 | 43.8 | 13.8 |
| 32.7 to 35.2 | 3.4 | 17.3 | 41.1 | 73.7 | 102.7 | 24.4 |
| 35.2 to 37.7 | 3.3 | 15.8 | 38.0 | 68.0 | 93.5 | 24.4 |
| 37.7 to 40.2 | 3.5 | 16.0 | 41.0 | 75.2 | 103.1 | 29.6 |
| 40.2 to 42.8 | 1.9 | 7.5 | 20.0 | 36.1 | 51.3 | 15.1 |
| 42.8 to 45.3 | 0.8 | 5.1 | 12.2 | 22.7 | 33.9 | 10.7 |
| 45.3 to 47.8 | 1.0 | 5.4 | 14.1 | 26.5 | 39.7 | 12.3 |
| 47.8 to 50.3 | 0.4 | 2.2 | 5.5 | 9.8 | 14.6 | 4.7 |
| 50.3 to 52.8 | 0.3 | 1.7 | 4.6 | 8.4 | 10.9 | 3.7 |
| 52.8 to 55.3 | 0.2 | 2.1 | 5.5 | 10.3 | 13.8 | 4.5 |
| 55.3 to 57.8 | 0.6 | 4.2 | 11.4 | 19.7 | 28.4 | 9.1 |
| 57.8 to 60.4 | 0.4 | 2.5 | 6.5 | 10.6 | 15.3 | 4.9 |
| 60.4 to 62.9 | 0.2 | 1.2 | 2.9 | 5.1 | 7.2 | 2.3 |
| 62.9 to 65.4 | 0.1 | 1.5 | 4.4 | 6.9 | 9.3 | 2.4 |
| 65.4 to 67.9 | 0.6 | 4.6 | 11.6 | 20.0 | 29.2 | 7.8 |
| 67.9 to 70.4 | 0.5 | 4.6 | 11.6 | 18.9 | 28.9 | 7.2 |
| 70.4 to 72.9 | 0.3 | 1.6 | 3.9 | 6.3 | 10.0 | 2.8 |
| 72.9 to 75.5 | 0.4 | 2.3 | 6.2 | 10.5 | 16.0 | 4.5 |
| 75.5 to 78.0 | 0.6 | 2.4 | 6.2 | 10.7 | 16.7 | 4.2 |
| 78.0 to 80.5 | 1.3 | 4.0 | 11.4 | 21.4 | 30.7 | 8.1 |
| 80.5 to 83.0 | 0.7 | 2.4 | 5.9 | 11.4 | 17.0 | 4.1 |
| 83.0 to 85.5 | 0.2 | 1.0 | 2.2 | 3.9 | 6.9 | 1.7 |
| 85.5 to 88.0 | 0.0 | 0.2 | 0.4 | 0.8 | 1.5 | 0.3 |
| 88.0 to 90.5 | 0.9 | 5.0 | 12.4 | 20.3 | 30.6 | 5.9 |
| 90.5 to 93.1 | 0.2 | 1.1 | 2.9 | 4.6 | 7.4 | 1.4 |
| 95.6 to 98.1 | 0.2 | 1.1 | 2.1 | 4.4 | 6.3 | 1.5 |

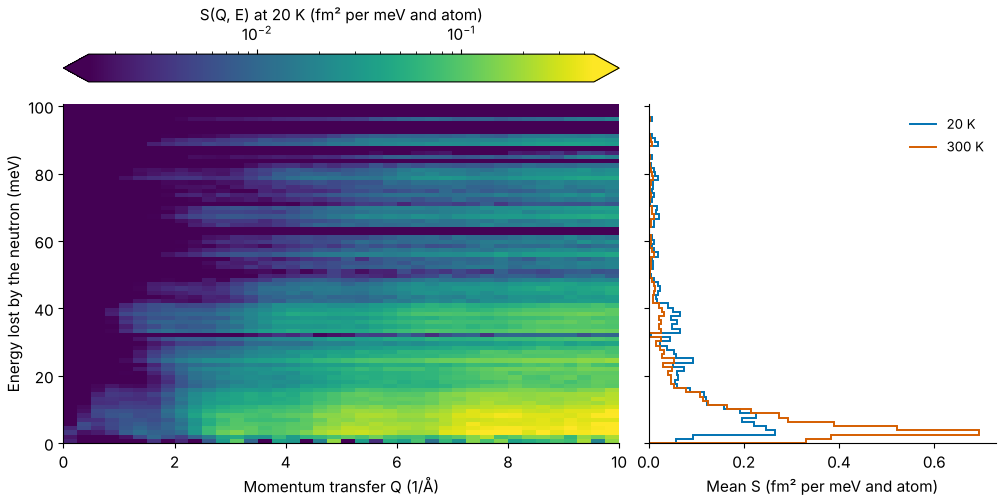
The coherent one-phonon scattering by a powder of F2 at 20 K (left, on a logarithmic scale), and its mean over Q from 2 to 10 1/Å at two temperatures (right). The speckle comes from sampling 100 vectors in each shell of Q.

These are the peaks of the mean spectrum at 20 K. A peak is a bin, 1.26 meV wide, that stands over three combined standard errors above the dip between it and any higher one. The search starts after the first bin that lies wholly above 0.1 THz, and at most the ten highest are listed.

| Energy (meV) | THz | S (fm² per meV and atom) | Standard error of S over ten batches of directions |
| --- | --- | --- | --- |
| 3.1 | 0.76 | 0.2665 | ±0.0038 |
| 8.2 | 1.98 | 0.2247 | ±0.0019 |
| 22.0 | 5.32 | 0.0735 | ±0.0009 |
| 24.5 | 5.93 | 0.0934 | ±0.0014 |
| 30.8 | 7.45 | 0.0442 | ±0.0007 |
| 33.3 | 8.06 | 0.0671 | ±0.0009 |
| 35.8 | 8.67 | 0.0594 | ±0.0008 |
| 38.4 | 9.27 | 0.0658 | ±0.0009 |
| 45.9 | 11.10 | 0.0233 | ±0.0005 |
| 67.3 | 16.27 | 0.0220 | ±0.0004 |

## Limits

As a test, six supercells were drawn from the harmonic phonons' own distribution of displacements, with zero-point motion. This is the rms force that the harmonic constants miss in them, as a share of the whole, at the first of 100, 300 and 600 K where it passes 40%. The test's supercell is smaller than the phonons', and has harmonic constants of its own. A large share need not shift an element's mean frequency much.

| T (K) | All atoms of F2 | F | Ge | Sb | Bi |
| --- | --- | --- | --- | --- | --- |
| 300 | 37% | 39% | 33% | 34% | 42% |
| 600 | 54% | 59% | 42% | 43% | 57% |

The bars cover the sampling alone. Incoherent scattering, absorption, scattering by several phonons and the modes' widths are left out, as is which Q and E an instrument can reach. With the force constants interpolated between the supercell's own wave vectors, F2 has imaginary modes down to 0.36i THz, which are left out of any sum that meets them. At q = (−1/18, −1/18, 2/9) in the conventional cell's reciprocal axes, interpolation gives 0.36i THz, and a supercell that holds that wave vector gives 0.46 THz. So that mode is an artefact of the interpolation. False softness tends to overstate the atoms' thermal motion, and makes other values that hang on the lowest modes less sure. In F2 54% of the rms force at 600 K isn't harmonic, so its values at that temperature and above are rough. For Bi in F2 42% of the rms force isn't harmonic at 300 K, so that element's motion is rough from there. No separate long-range electric term is added to the phonons, so the splitting of longitudinal from transverse optical modes is missing at Γ and rough near it.
